# Powder patterns and thermal motion: Ta4Se3O19, polymorph S1

DFT here is VASP in r²SCAN+rVV10.

The nominal charges in Ta4Se3O19 are Ta +5, Se +6 and O -2.

The phonons here are calculated in the learned interatomic potential that was used for the structure search.

A powder pattern is how a laboratory would recognise the phase. The lines' places follow from the cell by Bragg's law, λ = 2d sin θ, and their strengths from the structure factor F = Σ f·exp(−2π² g·U·g)·exp(2πi g·r), summed over the atoms. Here g is the reciprocal vector of length 1/d, r an atom's place, U its tensor of mean square displacements, and f its scattering strength. For X-rays f starts at the atomic number and falls with sin θ/λ, and for neutrons it's a fixed length, which doesn't grow with the atomic number. Both come from standard tables for neutral, natural atoms. The wavelength is set to λ = 1.5406 Å (copper Kα₁) throughout.

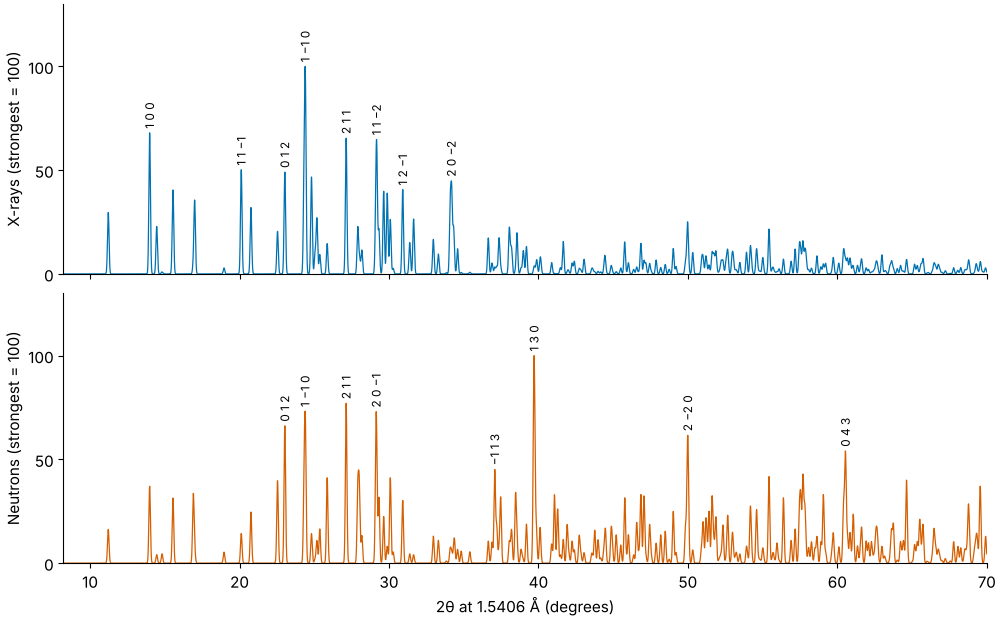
The calculated powder pattern of S1, for X-rays (top) and neutrons (bottom). Lines are given a full width of 0.12°, and some strong peaks are labelled, in the conventional cell of S1, by the reflection that adds the most at their top.

## Polymorph S1

DFT's static cell, in P1, has a = 7.092, b = 7.117 and c = 8.221 Å, with α = 74.6°, β = 88.9° and γ = 63.6°. The thermal strain comes from the learned potential's phonons in twelve strained cells. To first order it is the elastic compliance times Σ E·γ/V, where E is a mode's energy with its zero-point part, γ its Grüneisen tensor and V the volume. At 300 K that gives 0.39%, 0.39% and 0.15% along a, b and c. The cell then has a = 7.120, b = 7.145 and c = 8.234 Å, with α = 74.6°, β = 88.9° and γ = 63.5°, which is 0.8% larger in volume. The fractional coordinates are left as DFT's.

### Thermal motion

An atom of mass m has U = Σ E·e·e*/(m·ω²), averaged over the mesh's wave vectors and summed over the branches, where E is a mode's energy with its zero-point part and e the atom's part of its eigenvector. These come from the learned potential's harmonic phonons, on a mesh of 10×10×8. A finite mesh misses a little of the longest waves' motion. At 300 K the distinct sites have the following, in Å², with B = 8π²U for the mean.

| Element and Wyckoff letter | x | y | z | Least U | Middle | Greatest | Mean U | B |
| --- | --- | --- | --- | --- | --- | --- | --- | --- |
| O a | 0.2646 | 0.0768 | 0.1855 | 0.0048 | 0.0071 | 0.0171 | 0.0097 | 0.76 |
| O a | 0.8797 | 0.1556 | 0.1001 | 0.0039 | 0.0091 | 0.0118 | 0.0083 | 0.65 |
| O a | 0.5904 | 0.9875 | 0.9908 | 0.0051 | 0.0124 | 0.0169 | 0.0115 | 0.91 |
| O a | 0.4881 | 0.9787 | 0.6717 | 0.0058 | 0.0111 | 0.0221 | 0.0130 | 1.03 |
| O a | 0.4285 | 0.6816 | 0.1252 | 0.0042 | 0.0079 | 0.0155 | 0.0092 | 0.73 |
| O a | 0.1528 | 0.3363 | 0.5533 | 0.0048 | 0.0140 | 0.0172 | 0.0120 | 0.95 |
| O a | 0.1762 | 0.0861 | 0.8621 | 0.0056 | 0.0123 | 0.0185 | 0.0121 | 0.96 |
| O a | 0.7594 | 0.1456 | 0.7127 | 0.0051 | 0.0094 | 0.0227 | 0.0124 | 0.98 |
| O a | 0.9111 | 0.7430 | 0.6263 | 0.0045 | 0.0090 | 0.0108 | 0.0081 | 0.64 |
| O a | 0.0131 | 0.7916 | 0.9546 | 0.0051 | 0.0089 | 0.0109 | 0.0083 | 0.65 |
| O a | 0.6542 | 0.9152 | 0.3330 | 0.0051 | 0.0108 | 0.0157 | 0.0105 | 0.83 |
| O a | 0.2870 | 0.4596 | 0.8098 | 0.0145 | 0.0260 | 0.0436 | 0.0280 | 2.21 |
| O a | 0.7186 | 0.2594 | 0.3862 | 0.0057 | 0.0076 | 0.0313 | 0.0149 | 1.18 |
| O a | 0.4588 | 0.3236 | 0.1260 | 0.0045 | 0.0071 | 0.0149 | 0.0088 | 0.70 |
| O a | 0.7083 | 0.5313 | 0.5558 | 0.0048 | 0.0088 | 0.0207 | 0.0114 | 0.90 |
| O a | 0.3709 | 0.5782 | 0.7864 | 0.0216 | 0.0319 | 0.0412 | 0.0316 | 2.49 |
| O a | 0.7506 | 0.5861 | 0.9226 | 0.0047 | 0.0085 | 0.0138 | 0.0090 | 0.71 |
| O a | 0.0933 | 0.7382 | 0.3086 | 0.0045 | 0.0098 | 0.0109 | 0.0084 | 0.66 |
| O a | 0.8651 | 0.5269 | 0.2493 | 0.0046 | 0.0091 | 0.0128 | 0.0088 | 0.70 |
| Se a | 0.6022 | 0.3615 | 0.5455 | 0.0045 | 0.0084 | 0.0115 | 0.0082 | 0.64 |
| Se a | 0.2222 | 0.0663 | 0.6649 | 0.0058 | 0.0069 | 0.0102 | 0.0076 | 0.60 |
| Se a | 0.4973 | 0.0715 | 0.1541 | 0.0035 | 0.0043 | 0.0056 | 0.0044 | 0.35 |
| Ta a | 0.7011 | 0.4351 | 0.1388 | 0.0036 | 0.0047 | 0.0050 | 0.0044 | 0.35 |
| Ta a | 0.1314 | 0.8986 | 0.0907 | 0.0038 | 0.0041 | 0.0057 | 0.0045 | 0.36 |
| Ta a | 0.9207 | 0.6220 | 0.4323 | 0.0040 | 0.0049 | 0.0057 | 0.0049 | 0.38 |
| Ta a | 0.7775 | 0.8391 | 0.8061 | 0.0042 | 0.0045 | 0.0061 | 0.0050 | 0.39 |

| T (K) | Mean U of O | Mean U of Se | Mean U of Ta |
| --- | --- | --- | --- |
| 0 | 0.0040 | 0.0014 | 0.0008 |
| 100 | 0.0056 | 0.0026 | 0.0017 |
| 200 | 0.0088 | 0.0046 | 0.0032 |
| 300 | 0.0124 | 0.0067 | 0.0047 |
| 400 | 0.0161 | 0.0089 | 0.0062 |
| 600 | 0.0237 | 0.0132 | 0.0093 |
| 900 | 0.0352 | 0.0198 | 0.0139 |

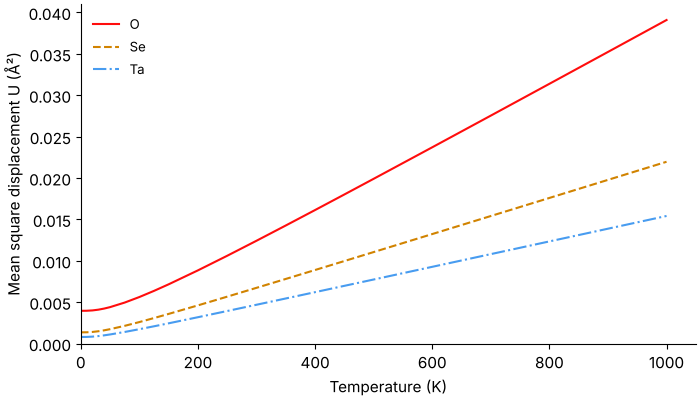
The harmonic mean square displacement along one direction in S1, averaged over directions and over each element's atoms. What remains at 0 K is zero-point motion.

### The strongest X-ray line, worked through

For 1 −1 0, d = 3.6440 Å, so 2θ = 24.41° and sin θ/λ = 0.1372 per Å. Each element's sum is over its atoms in the calculated cell of 26, and holds their phases and thermal factors.

| Element | f (electrons) | Sum, real part | Imaginary part |
| --- | --- | --- | --- |
| O | 6.68 | −0.251 | 0.649 |
| Se | 29.77 | −0.279 | 2.253 |
| Ta | 66.13 | 0.627 | 2.549 |

Adding f times each sum gives |F| = 242.0 electrons. The line's strength is |F|² times the number of equivalent reflections, 2, times the Lorentz and polarisation factor (1 + cos²2θ)/(sin²θ·cos θ) = 41.9. Neutrons have the same form without the factor 1 + cos²2θ.

### Lines

From 2θ = 3.1° to 70°, 299 distinct reflections reach 1% of the strongest for X-rays or for neutrons. These are the 150 strongest. Reflections that overlap are listed apart.

| h k l | d (Å) | 2θ (°) | Equivalents | X-ray F (electrons) | X-ray strength (strongest = 100) | Neutron F (fm) | Neutron strength (strongest = 100) |
| --- | --- | --- | --- | --- | --- | --- | --- |
| 0 0 1 | 7.8826 | 11.22 | 2 | 65.1 | 35.6 | 9.6 | 21.1 |
| 1 0 0 | 6.3277 | 13.98 | 2 | 123.4 | 81.9 | 18.0 | 48.0 |
| 0 1 0 | 6.1219 | 14.46 | 2 | 74.0 | 27.6 | 6.2 | 5.3 |
| 0 1 1 | 5.6956 | 15.55 | 2 | 106.0 | 48.7 | 18.4 | 40.7 |
| 1 0 −1 | 5.2404 | 16.91 | 2 | 35.8 | 4.7 | 20.3 | 42.1 |
| 1 1 1 | 5.2124 | 17.00 | 2 | 107.7 | 41.9 | 8.5 | 7.4 |
| 1 1 −1 | 4.4109 | 20.11 | 2 | 153.8 | 60.5 | 16.0 | 18.5 |
| 0 1 −1 | 4.2746 | 20.76 | 2 | 127.0 | 38.5 | 21.6 | 32.0 |
| 0 0 2 | 3.9413 | 22.54 | 2 | 110.7 | 24.7 | 29.8 | 51.5 |
| 0 1 2 | 3.8588 | 23.03 | 2 | 175.1 | 59.1 | 39.2 | 85.9 |
| −1 1 1 | 3.6564 | 24.32 | 2 | 189.6 | 61.8 | 32.2 | 52.1 |
| 1 −1 0 | 3.6440 | 24.41 | 2 | 242.0 | 100.0 | 39.3 | 77.3 |
| 1 1 2 | 3.5853 | 24.81 | 2 | 184.7 | 56.3 | 19.6 | 18.5 |
| 2 1 0 | 3.5515 | 25.05 | 2 | 84.8 | 11.6 | 7.1 | 2.4 |
| 1 0 −2 | 3.5346 | 25.17 | 2 | 141.3 | 31.9 | 17.2 | 14.0 |
| 1 2 1 | 3.5081 | 25.37 | 2 | 84.5 | 11.2 | 21.5 | 21.4 |
| 1 2 0 | 3.4420 | 25.86 | 2 | 107.9 | 17.6 | 34.6 | 53.4 |
| 2 1 1 | 3.2838 | 27.13 | 2 | 240.3 | 78.8 | 49.5 | 100.0 |
| 2 1 −1 | 3.1941 | 27.91 | 2 | 143.4 | 26.5 | 33.7 | 43.9 |
| 1 0 2 | 3.1837 | 28.00 | 2 | 57.4 | 4.2 | 33.1 | 42.1 |
| 2 0 0 | 3.1638 | 28.18 | 2 | 104.6 | 13.8 | 21.2 | 17.1 |
| −1 1 2 | 3.0647 | 29.11 | 2 | 148.6 | 25.9 | 28.5 | 28.9 |
| 2 0 −1 | 3.0616 | 29.14 | 2 | 12.7 | 0.2 | 32.4 | 37.2 |
| 0 2 0 | 3.0609 | 29.15 | 2 | 100.8 | 11.9 | 20.7 | 15.3 |
| 1 1 −2 | 3.0575 | 29.18 | 2 | 215.3 | 54.2 | 26.2 | 24.3 |
| 1 −1 1 | 3.0428 | 29.33 | 2 | 147.3 | 25.1 | 34.0 | 40.6 |
| 1 2 2 | 3.0111 | 29.64 | 2 | 206.0 | 48.0 | 29.1 | 29.1 |
| 2 2 0 | 2.9877 | 29.88 | 2 | 205.5 | 46.9 | 17.6 | 10.6 |
| 2 2 1 | 2.9678 | 30.09 | 2 | 169.9 | 31.6 | 39.9 | 53.4 |
| 1 2 −1 | 2.8898 | 30.92 | 2 | 217.6 | 48.9 | 35.1 | 39.1 |
| 0 2 2 | 2.8478 | 31.39 | 2 | 134.9 | 18.2 | 13.7 | 5.8 |
| 2 0 1 | 2.8250 | 31.65 | 2 | 180.2 | 31.9 | 13.1 | 5.3 |
| 0 1 3 | 2.7149 | 32.97 | 2 | 149.4 | 20.1 | 24.4 | 16.9 |
| 2 1 2 | 2.6882 | 33.30 | 2 | 114.4 | 11.5 | 22.7 | 14.3 |
| 0 0 3 | 2.6275 | 34.09 | 2 | 215.4 | 38.8 | 18.1 | 8.7 |
| 2 0 −2 | 2.6202 | 34.19 | 2 | 232.8 | 45.0 | 15.9 | 6.7 |
| 0 2 −1 | 2.6106 | 34.32 | 2 | 174.1 | 25.0 | 15.0 | 5.9 |
| 2 2 2 | 2.6062 | 34.38 | 2 | 47.8 | 1.9 | 21.7 | 12.3 |
| 2 1 −2 | 2.5912 | 34.59 | 2 | 134.3 | 14.6 | 18.3 | 8.7 |
| −1 2 1 | 2.4504 | 36.64 | 2 | 171.0 | 20.9 | 24.4 | 13.8 |
| −2 1 1 | 2.4346 | 36.89 | 2 | 94.9 | 6.3 | 23.9 | 13.1 |
| −1 1 3 | 2.4230 | 37.07 | 2 | 74.6 | 3.9 | 50.4 | 57.8 |
| 1 2 3 | 2.4146 | 37.21 | 2 | 78.0 | 4.2 | 31.9 | 22.9 |
| 1 −1 2 | 2.4050 | 37.36 | 2 | 173.7 | 20.6 | 19.7 | 8.7 |
| 2 −1 0 | 2.3981 | 37.47 | 2 | 72.6 | 3.6 | 42.7 | 40.6 |
| 1 3 1 | 2.3631 | 38.05 | 2 | 195.5 | 25.1 | 16.2 | 5.7 |
| 3 1 0 | 2.3537 | 38.21 | 2 | 137.5 | 12.3 | 29.4 | 18.6 |
| 2 0 2 | 2.3383 | 38.47 | 2 | 51.2 | 1.7 | 44.4 | 41.9 |
| 1 0 3 | 2.3326 | 38.57 | 2 | 192.4 | 23.6 | 24.7 | 12.9 |
| 2 3 1 | 2.3082 | 38.99 | 2 | 144.5 | 13.0 | 3.7 | 0.3 |
| 3 2 0 | 2.2965 | 39.20 | 2 | 160.8 | 15.9 | 34.4 | 24.4 |
| 1 3 0 | 2.2694 | 39.68 | 2 | 47.8 | 1.4 | 61.9 | 77.0 |
| 3 1 −1 | 2.2670 | 39.73 | 2 | 76.4 | 3.5 | 40.4 | 32.7 |
| 1 1 −3 | 2.2661 | 39.74 | 2 | 13.6 | 0.1 | 44.1 | 39.1 |
| 3 2 1 | 2.2601 | 39.85 | 2 | 60.2 | 2.2 | 24.2 | 11.7 |
| 2 3 0 | 2.2465 | 40.11 | 2 | 100.4 | 5.9 | 32.4 | 20.8 |
| 2 2 −2 | 2.2055 | 40.89 | 2 | 108.3 | 6.6 | 25.1 | 12.0 |
| 0 1 −3 | 2.1959 | 41.07 | 2 | 24.9 | 0.3 | 47.5 | 42.7 |
| 2 3 2 | 2.1851 | 41.28 | 2 | 16.2 | 0.1 | 42.5 | 33.9 |
| 2 2 3 | 2.1662 | 41.66 | 2 | 187.1 | 18.8 | 28.3 | 14.8 |
| 3 2 −1 | 2.1535 | 41.92 | 2 | 31.9 | 0.5 | 35.7 | 23.3 |
| 0 2 −2 | 2.1373 | 42.25 | 2 | 109.6 | 6.3 | 27.5 | 13.6 |
| 1 −2 1 | 2.1145 | 42.73 | 2 | 78.0 | 3.1 | 31.0 | 17.0 |
| 3 2 2 | 2.0668 | 43.77 | 2 | 51.0 | 1.3 | 34.8 | 20.5 |
| 0 1 4 | 2.0568 | 43.99 | 2 | 56.2 | 1.5 | 29.5 | 14.6 |
| 1 3 −1 | 2.0351 | 44.48 | 2 | 100.8 | 4.7 | 33.6 | 18.6 |
| 1 3 3 | 2.0185 | 44.87 | 2 | 101.1 | 4.6 | 35.2 | 20.1 |
| 3 3 1 | 2.0151 | 44.95 | 2 | 48.7 | 1.1 | 23.8 | 9.2 |
| 3 1 2 | 2.0044 | 45.20 | 2 | 54.5 | 1.3 | 33.2 | 17.7 |
| 3 3 0 | 1.9918 | 45.50 | 2 | 88.7 | 3.5 | 26.8 | 11.3 |
| 3 0 1 | 1.9809 | 45.77 | 2 | 176.8 | 13.6 | 21.2 | 7.1 |
| −2 1 3 | 1.9805 | 45.78 | 2 | 107.8 | 5.0 | 46.5 | 33.9 |
| 0 0 4 | 1.9707 | 46.02 | 2 | 123.0 | 6.5 | 33.6 | 17.5 |
| 2 3 3 | 1.9486 | 46.57 | 2 | 98.1 | 4.0 | 39.8 | 24.1 |
| −1 1 4 | 1.9375 | 46.85 | 2 | 207.5 | 17.8 | 53.3 | 42.8 |
| 0 2 4 | 1.9294 | 47.06 | 2 | 136.9 | 7.7 | 53.0 | 41.9 |
| 2 0 3 | 1.9150 | 47.44 | 2 | 56.7 | 1.3 | 33.4 | 16.4 |
| 0 3 3 | 1.8985 | 47.87 | 2 | 143.6 | 8.1 | 29.3 | 12.4 |
| 2 −1 2 | 1.8872 | 48.18 | 2 | 98.1 | 3.7 | 35.2 | 17.7 |
| −2 2 1 | 1.8761 | 48.48 | 2 | 119.9 | 5.5 | 37.5 | 20.0 |
| 3 3 −1 | 1.8568 | 49.02 | 2 | 199.1 | 14.8 | 48.2 | 32.3 |
| −2 2 2 | 1.8282 | 49.84 | 2 | 136.6 | 6.7 | 40.1 | 21.8 |
| 1 −2 2 | 1.8242 | 49.95 | 2 | 113.5 | 4.6 | 31.9 | 13.7 |
| 2 2 −3 | 1.8238 | 49.97 | 2 | 233.5 | 19.4 | 51.7 | 36.1 |
| 2 −2 0 | 1.8220 | 50.02 | 2 | 165.3 | 9.7 | 56.3 | 42.7 |
| 3 2 3 | 1.8118 | 50.32 | 2 | 188.2 | 12.4 | 24.9 | 8.3 |
| −3 1 1 | 1.7886 | 51.02 | 2 | 152.1 | 7.9 | 43.4 | 24.6 |
| 1 1 −4 | 1.7826 | 51.20 | 2 | 171.8 | 10.0 | 42.4 | 23.2 |
| 3 0 2 | 1.7759 | 51.41 | 2 | 99.5 | 3.3 | 42.8 | 23.5 |
| 3 1 −3 | 1.7697 | 51.61 | 2 | 141.7 | 6.6 | 29.6 | 11.2 |
| −1 3 2 | 1.7693 | 51.62 | 2 | 114.1 | 4.3 | 46.1 | 27.1 |
| 1 3 −2 | 1.7652 | 51.75 | 2 | 169.0 | 9.4 | 28.1 | 10.0 |
| 3 −1 0 | 1.7611 | 51.87 | 2 | 167.5 | 9.2 | 41.9 | 22.2 |
| 4 2 1 | 1.7462 | 52.35 | 2 | 137.0 | 6.0 | 35.9 | 16.1 |
| 3 1 3 | 1.7371 | 52.65 | 2 | 162.7 | 8.4 | 31.8 | 12.5 |
| 4 1 0 | 1.7363 | 52.67 | 2 | 108.8 | 3.7 | 29.8 | 10.9 |
| 1 4 2 | 1.7268 | 52.99 | 2 | 112.4 | 3.9 | 32.7 | 13.1 |
| 2 3 4 | 1.6916 | 54.18 | 2 | 223.3 | 14.8 | 52.6 | 32.7 |
| 0 3 4 | 1.6802 | 54.58 | 2 | 137.9 | 5.5 | 28.8 | 9.7 |
| 4 1 1 | 1.6797 | 54.59 | 2 | 139.0 | 5.6 | 40.0 | 18.6 |
| 3 2 −3 | 1.6569 | 55.41 | 2 | 155.6 | 6.8 | 41.8 | 19.9 |
| 3 4 2 | 1.6561 | 55.44 | 2 | 247.4 | 17.2 | 53.4 | 32.5 |
| 4 2 2 | 1.6419 | 55.96 | 2 | 69.0 | 1.3 | 33.4 | 12.5 |
| 0 3 −2 | 1.6303 | 56.39 | 2 | 178.6 | 8.6 | 60.7 | 40.9 |
| 2 −1 3 | 1.6169 | 56.90 | 2 | 155.7 | 6.4 | 31.7 | 11.0 |
| 4 3 2 | 1.6098 | 57.17 | 2 | 234.8 | 14.5 | 44.3 | 21.3 |
| 4 3 −1 | 1.6028 | 57.45 | 2 | 181.3 | 8.5 | 39.5 | 16.8 |
| −3 1 3 | 1.6023 | 57.47 | 2 | 118.2 | 3.6 | 32.7 | 11.5 |
| 1 2 5 | 1.6002 | 57.55 | 2 | 206.1 | 11.0 | 58.4 | 36.6 |
| 2 4 −1 | 1.5968 | 57.69 | 2 | 201.8 | 10.5 | 52.7 | 29.7 |
| 1 −3 1 | 1.5958 | 57.72 | 2 | 134.2 | 4.6 | 43.9 | 20.6 |
| 1 1 5 | 1.5934 | 57.82 | 2 | 196.2 | 9.8 | 52.0 | 28.9 |
| 4 0 −1 | 1.5869 | 58.08 | 2 | 99.1 | 2.5 | 30.3 | 9.7 |
| 1 0 −5 | 1.5732 | 58.63 | 2 | 206.0 | 10.5 | 39.7 | 16.5 |
| 3 2 4 | 1.5668 | 58.90 | 2 | 130.0 | 4.1 | 35.7 | 13.2 |
| 4 1 2 | 1.5629 | 59.06 | 2 | 141.9 | 4.9 | 49.5 | 25.3 |
| 1 −2 3 | 1.5627 | 59.07 | 2 | 58.8 | 0.8 | 41.3 | 17.6 |
| 3 4 −1 | 1.5470 | 59.72 | 2 | 198.2 | 9.3 | 42.1 | 18.0 |
| 2 3 −3 | 1.5383 | 60.10 | 2 | 148.8 | 5.2 | 31.5 | 10.0 |
| 3 0 −4 | 1.5314 | 60.40 | 2 | 118.5 | 3.3 | 32.6 | 10.6 |
| 4 0 −2 | 1.5308 | 60.42 | 2 | 155.1 | 5.6 | 40.5 | 16.3 |
| 2 2 −4 | 1.5287 | 60.51 | 2 | 98.7 | 2.3 | 38.4 | 14.7 |
| 0 4 3 | 1.5279 | 60.55 | 2 | 166.2 | 6.4 | 74.7 | 55.4 |
| 3 1 −4 | 1.5251 | 60.67 | 2 | 196.6 | 8.9 | 40.3 | 16.1 |
| 2 −2 2 | 1.5214 | 60.84 | 2 | 162.4 | 6.0 | 39.1 | 15.1 |
| 4 4 1 | 1.5161 | 61.07 | 2 | 109.7 | 2.7 | 52.6 | 27.1 |
| 1 4 4 | 1.5038 | 61.63 | 2 | 186.8 | 7.7 | 45.7 | 20.2 |
| 3 1 4 | 1.4973 | 61.92 | 2 | 106.9 | 2.5 | 37.6 | 13.6 |
| 4 4 0 | 1.4938 | 62.08 | 2 | 108.7 | 2.6 | 36.3 | 12.6 |
| 1 0 5 | 1.4897 | 62.27 | 2 | 64.9 | 0.9 | 36.5 | 12.7 |
| 4 3 −2 | 1.4829 | 62.59 | 2 | 141.5 | 4.3 | 36.0 | 12.3 |
| 2 0 −5 | 1.4814 | 62.66 | 2 | 142.0 | 4.3 | 36.3 | 12.4 |
| 0 2 −4 | 1.4747 | 62.98 | 2 | 228.9 | 11.1 | 33.5 | 10.5 |
| 2 1 5 | 1.4611 | 63.63 | 2 | 178.0 | 6.5 | 40.1 | 14.9 |
| −2 1 5 | 1.4588 | 63.75 | 2 | 125.9 | 3.3 | 50.6 | 23.6 |
| −3 1 4 | 1.4491 | 64.23 | 2 | 155.8 | 4.9 | 38.1 | 13.2 |
| 2 4 −2 | 1.4449 | 64.43 | 2 | 82.8 | 1.4 | 37.5 | 12.8 |
| 1 −3 2 | 1.4412 | 64.62 | 2 | 170.0 | 5.8 | 67.0 | 40.5 |
| 2 −3 0 | 1.4405 | 64.66 | 2 | 125.6 | 3.2 | 39.4 | 14.0 |
| 4 4 −1 | 1.4236 | 65.51 | 2 | 25.7 | 0.1 | 49.1 | 21.3 |
| 2 5 1 | 1.4197 | 65.72 | 2 | 148.8 | 4.3 | 42.1 | 15.6 |
| −1 4 2 | 1.4059 | 66.45 | 2 | 117.0 | 2.6 | 33.8 | 9.9 |
| −4 1 1 | 1.4052 | 66.48 | 2 | 137.9 | 3.6 | 35.3 | 10.8 |
| 2 5 3 | 1.3815 | 67.78 | 2 | 131.9 | 3.1 | 35.7 | 10.7 |
| 1 5 2 | 1.3762 | 68.07 | 2 | 85.4 | 1.3 | 33.2 | 9.3 |
| 2 5 0 | 1.3730 | 68.25 | 2 | 144.2 | 3.7 | 33.9 | 9.6 |
| −2 2 5 | 1.3640 | 68.77 | 2 | 124.6 | 2.7 | 44.5 | 16.4 |
| 5 1 −1 | 1.3639 | 68.77 | 2 | 120.4 | 2.5 | 38.3 | 12.2 |
| 1 2 6 | 1.3505 | 69.56 | 2 | 166.4 | 4.7 | 70.1 | 40.1 |
| 1 5 3 | 1.3443 | 69.92 | 2 | 128.7 | 2.8 | 44.0 | 15.7 |

## Limits

As a test, six supercells were drawn from the harmonic phonons' own distribution of displacements, with zero-point motion. This is the rms force that the harmonic constants miss in them, as a share of the whole, at the first of 100, 300 and 600 K where it passes 40%. The test's supercell is smaller than the phonons', and has harmonic constants of its own. A large share need not shift an element's mean frequency much.

| T (K) | All atoms of S1 | O | Se | Ta |
| --- | --- | --- | --- | --- |
| 300 | 45% | 52% | 26% | 26% |

Texture, absorption, anomalous scattering and diffuse scattering are left out. The neutron pattern is the nuclei's alone, with no magnetic lines. With the force constants interpolated between the supercell's own wave vectors, S1 has imaginary modes down to 0.67i THz, which are left out of any sum that meets them. At q = (−1/14, −1/14, 1/14) in the conventional cell's reciprocal axes, interpolation gives 0.67i THz, and a supercell that holds that wave vector gives 0.44 THz. So that mode is an artefact of the interpolation. False softness tends to overstate the atoms' thermal motion, and makes other values that hang on the lowest modes less sure. In S1 45% of the rms force at 300 K isn't harmonic, so its values at that temperature and above are rough. No separate long-range electric term is added to the phonons, so the splitting of longitudinal from transverse optical modes is missing at Γ and rough near it.
